# The vibrations of BaSrHgPbO4

The nominal charges in BaSrHgPbO4 are Ba +2, Sr +2, Hg +2, Pb +2 and O -2. These are the harmonic vibrations of its low states, in a learned interatomic potential.

## S1, at 0.0 meV/atom

Harmonic phonons, in a supercell of 40 atoms: the mean frequency is 6.75 THz and the highest 19.20 THz.
At Γ, in THz: 0.00 0.00 0.00 1.36 1.61 2.02 2.63 2.67 3.02 3.64 4.74 5.28 6.68 7.08 7.16 7.95 8.14 8.55 8.69 10.14 11.30 15.89 17.24 18.65
This small supercell only interpolates most wave vectors, so imaginary modes in it are weak evidence of instability. They came out at q = (0, 0.5, 0), 0.56i THz; q = (0, 0, 0.5), 0.53i THz; q = (0, 0.333, 0), 0.45i THz; q = (0, 0.5, 0.5), 0.40i THz.
On the mesh, 0.6% of the modes came out below 0.3i THz. Imaginary modes count as real in what follows.
The zero-point energy is 41.9 meV/atom. The vibrational free energy is -13.8 meV/atom at 300 K and -312.0 at 900 K, with entropies of 3.95 and 7.07 k per atom.

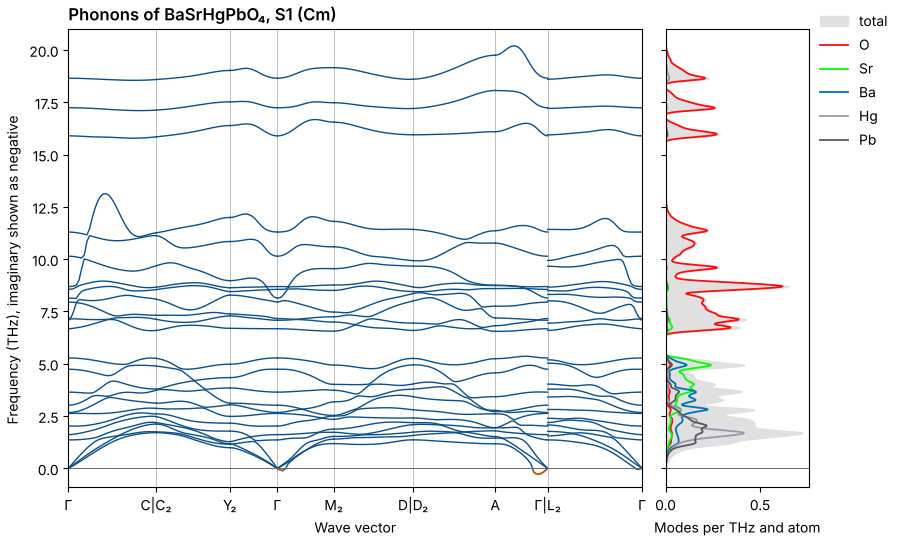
The phonon dispersion of S1, the lowest state, and its density of states by element, from finite displacements in a supercell of 768 atoms in the learned potential, with no splitting of longitudinal and transverse optical modes at Γ. A branch dips to 0.28i THz, but only where it is interpolated: at the wave vectors that the supercell holds, none is imaginary. The search's smaller supercell had given 0.56i THz at q = (0, 0.5, 0), which this one doesn't bear out. The top tenth of the frequency range, which ends near 20.2 THz, is 91% O by kinetic energy, and the lowest 15% of the modes are 43% Hg and 33% Pb.

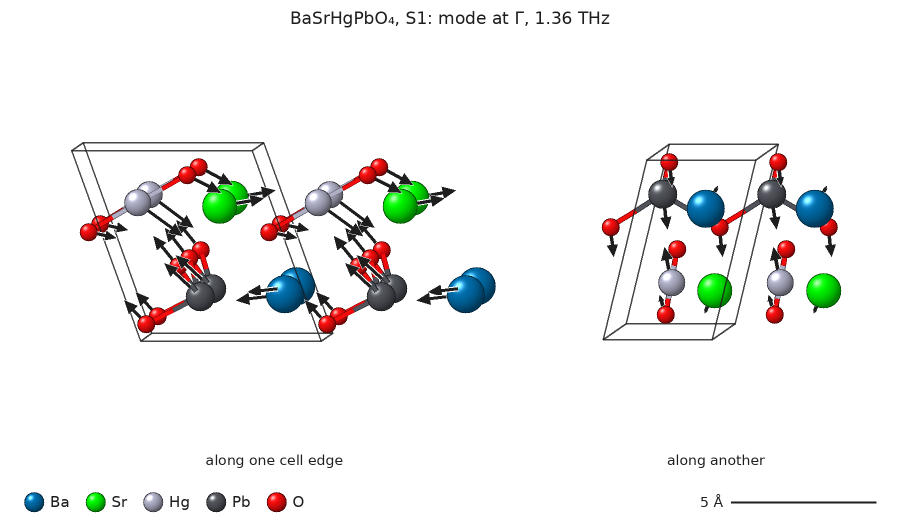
The lowest optical mode at Γ, in S1: 1.36 THz (45 cm⁻¹). By kinetic energy it is 43% Hg, 29% Pb and 15% Ba. The arrows give the atoms' displacements, much enlarged and seen along two edges of the cell. Those under 15% of the largest are left out.

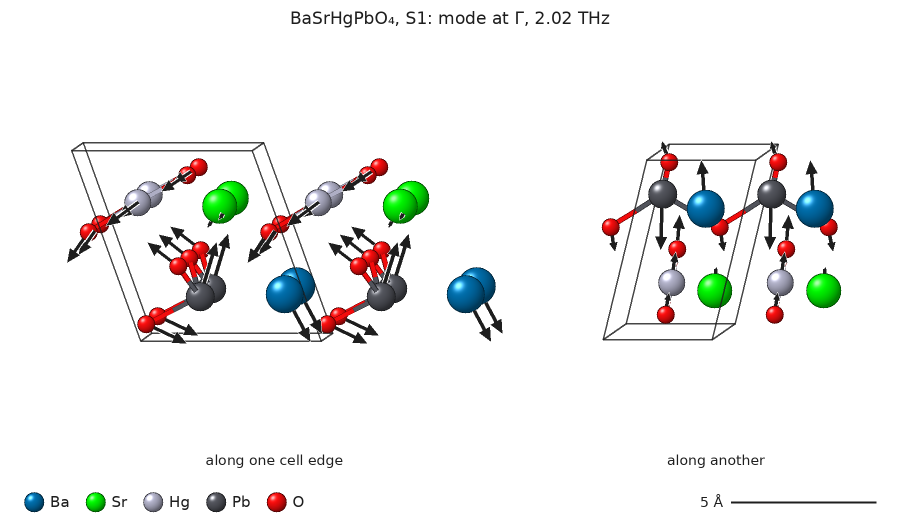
The mode at Γ in which Pb carries most of the motion, in S1: 2.02 THz (67 cm⁻¹). By kinetic energy it is 51% Pb, 23% Ba and 18% Hg. The arrows give the atoms' displacements, much enlarged and seen along two edges of the cell. Those under 15% of the largest are left out.

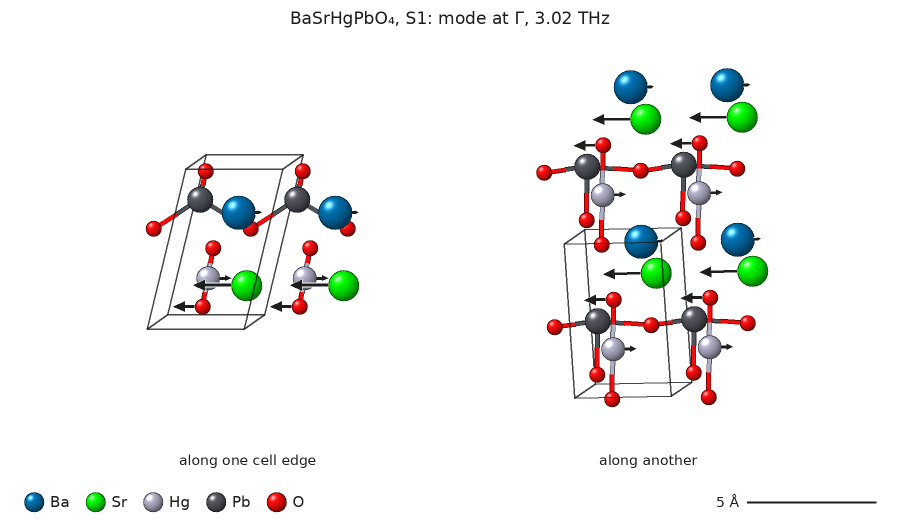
The mode at Γ in which Sr carries most of the motion, in S1: 3.02 THz (101 cm⁻¹). By kinetic energy it is 73% Sr and 18% Hg. The arrows give the atoms' displacements, much enlarged and seen along two edges of the cell. Those under 15% of the largest are left out.

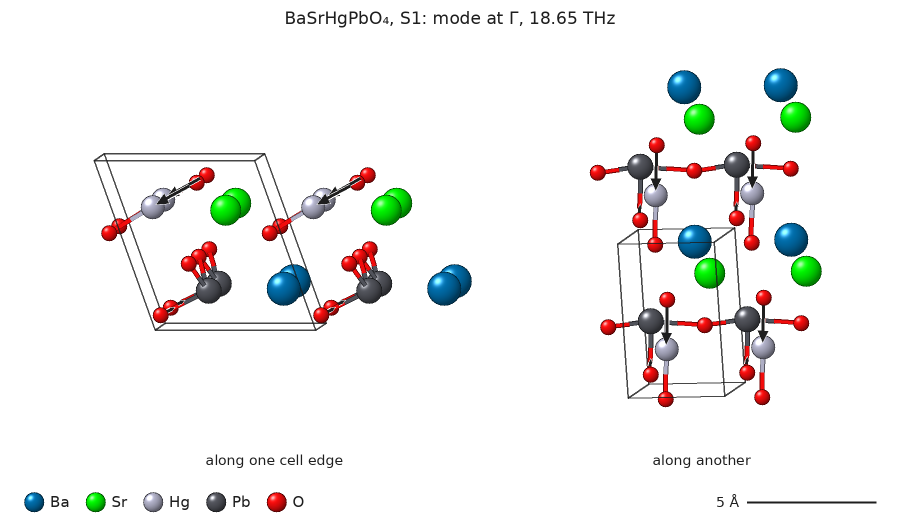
The highest mode at Γ, in S1: 18.65 THz (622 cm⁻¹). By kinetic energy it is 93% O. The arrows give the atoms' displacements, much enlarged and seen along two edges of the cell. Those under 15% of the largest are left out.

## S4, at +2.4 meV/atom

Harmonic phonons, in a supercell of 128 atoms: the mean frequency is 6.93 THz and the highest 19.65 THz.
At the few wave vectors tested for instability, no mode lies below 0.3i THz.
The zero-point energy is 43.0 meV/atom. The vibrational free energy is -10.6 meV/atom at 300 K and -303.2 at 900 K, with entropies of 3.85 and 6.96 k per atom.

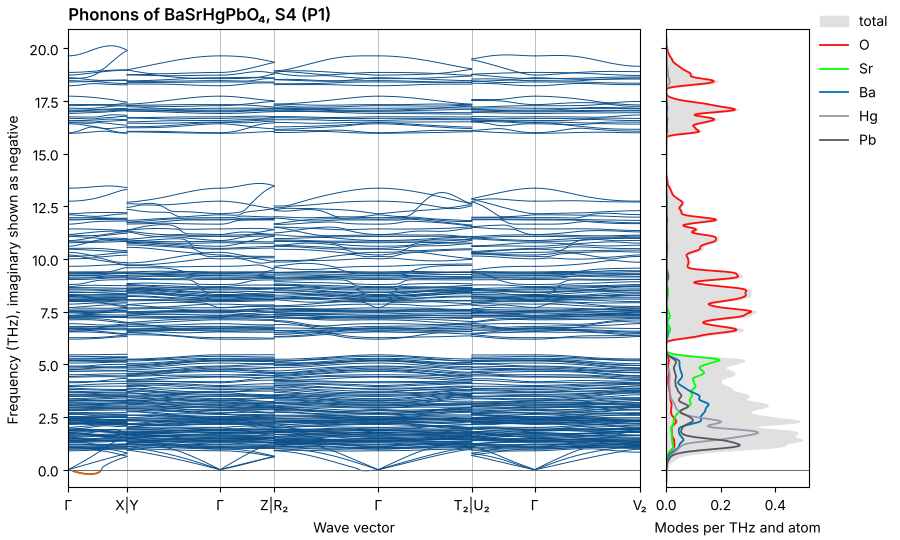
The phonon dispersion of S4, at +2.4 meV/atom, and its density of states by element, from finite displacements in a supercell of 1024 atoms in the learned potential, with no splitting of longitudinal and transverse optical modes at Γ. A branch dips to 0.21i THz, but only where it is interpolated: at the wave vectors that the supercell holds, none is imaginary. The top tenth of the frequency range, which ends near 20.1 THz, is 92% O by kinetic energy, and the lowest 15% of the modes are 38% Pb and 38% Hg.

## S6, at +2.6 meV/atom

Harmonic phonons, in a supercell of 128 atoms: the mean frequency is 6.92 THz and the highest 19.65 THz.
At the few wave vectors tested for instability, no mode lies below 0.3i THz.
The zero-point energy is 43.0 meV/atom. The vibrational free energy is -10.8 meV/atom at 300 K and -303.6 at 900 K, with entropies of 3.86 and 6.97 k per atom.

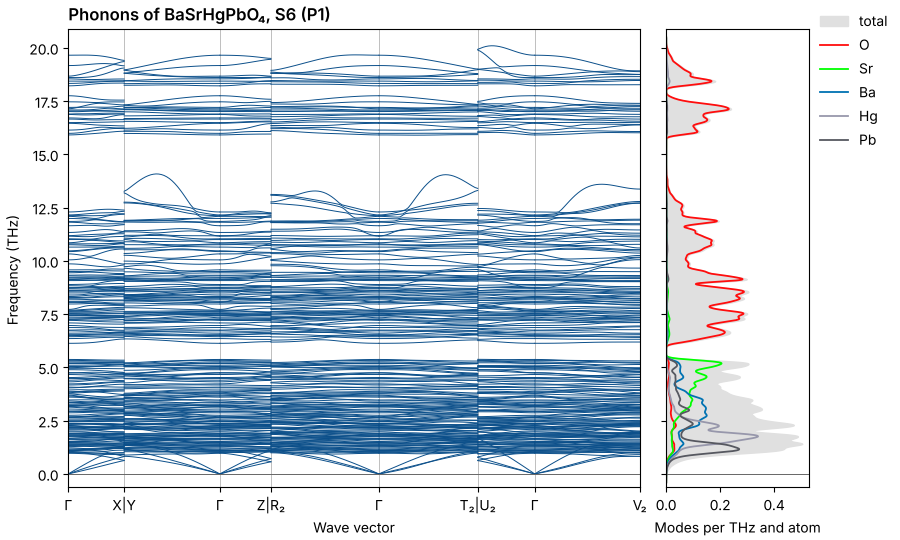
The phonon dispersion of S6, at +2.6 meV/atom, and its density of states by element, from finite displacements in a supercell of 1024 atoms in the learned potential, with no splitting of longitudinal and transverse optical modes at Γ. No branch is imaginary. The top tenth of the frequency range, which ends near 20.1 THz, is 92% O by kinetic energy, and the lowest 15% of the modes are 38% Pb and 38% Hg.
